# The vibrations of Sr3V5F26

The nominal charges in Sr3V5F26 are Sr +2, V +4 and F -1. These are the harmonic vibrations of its low states, in a learned interatomic potential.

## S1, at 0.0 meV/atom

Harmonic phonons, in a supercell of 68 atoms: the mean frequency is 9.09 THz and the highest 23.23 THz.
This small supercell only interpolates most wave vectors, so imaginary modes in it are weak evidence of instability. They came out at q = (0, 0.5, 0.5), 1.75i THz (its cell is too large to follow); q = (0.5, 0, 0), 0.97i THz (its cell is too large to follow); q = (0, 0, 0.5), 0.87i THz (its cell is too large to follow); q = (0, 0.5, 0), 0.87i THz (its cell is too large to follow).
On the mesh, 1.1% of the modes came out below 0.3i THz. Imaginary modes count as real in what follows.
The zero-point energy is 56.5 meV/atom. The vibrational free energy is 18.0 meV/atom at 300 K and -226.5 at 900 K, with entropies of 2.99 and 6.00 k per atom.

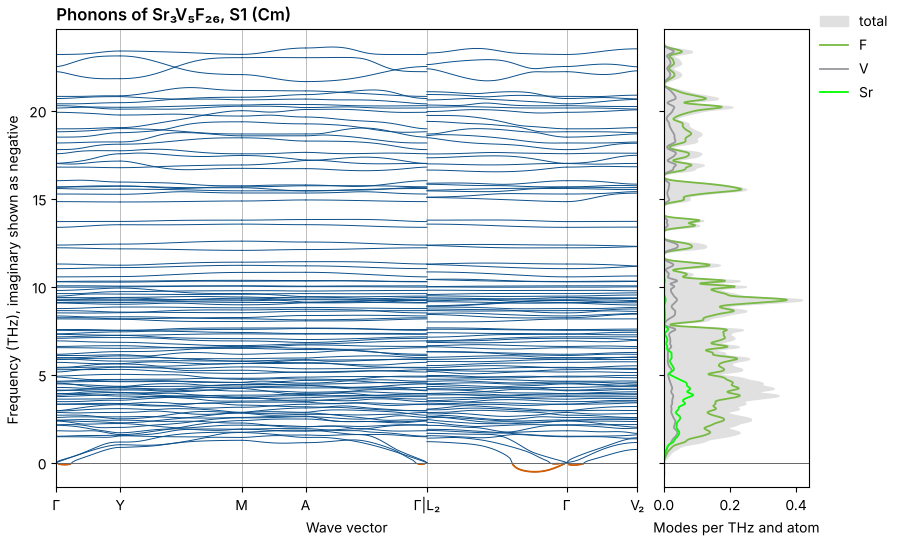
The phonon dispersion of S1, the lowest state, and its density of states by element, from finite displacements in a supercell of 544 atoms in the learned potential, with no splitting of longitudinal and transverse optical modes at Γ. A branch dips to 0.53i THz, but only where it is interpolated: at the wave vectors that the supercell holds, none is imaginary. The search's smaller supercell had given 1.75i THz at q = (0, 0.5, 0.5), which this one doesn't bear out. The top tenth of the frequency range, which ends near 23.7 THz, is 62% F and 38% V by kinetic energy, and the lowest 15% of the modes are 64% F, 20% Sr and 16% V.

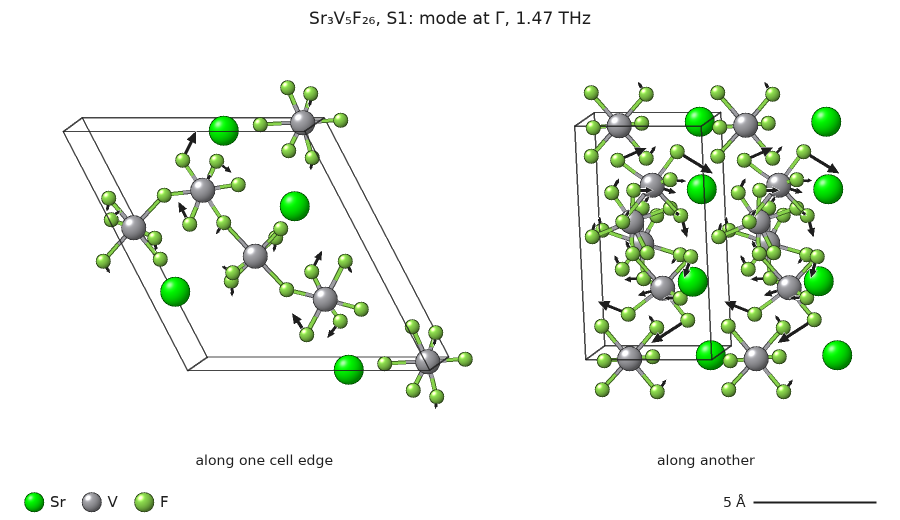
The lowest optical mode at Γ, in S1: 1.47 THz (49 cm⁻¹). By kinetic energy it is 81% F and 15% V. The arrows give the atoms' displacements, much enlarged and seen along two edges of the cell. Those under 15% of the largest are left out.

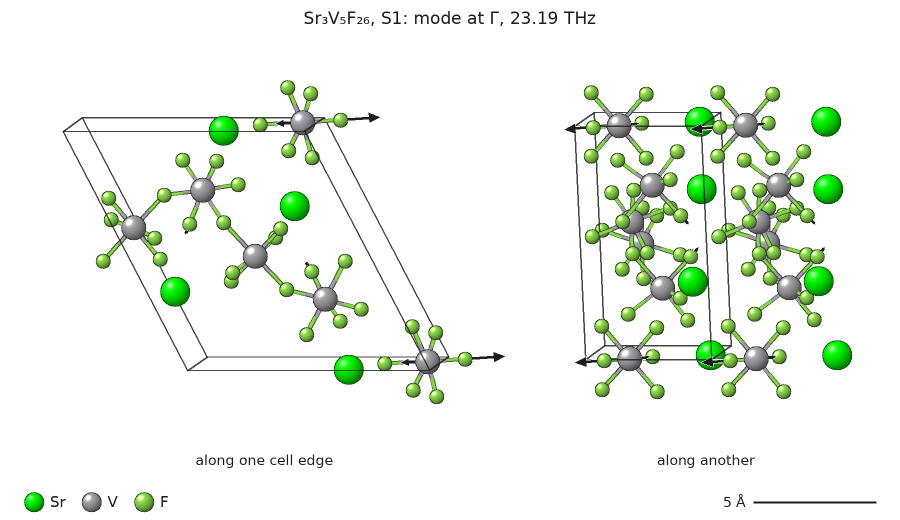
The highest mode at Γ, in S1: 23.19 THz (773 cm⁻¹). By kinetic energy it is 66% F and 34% V. The arrows give the atoms' displacements, much enlarged and seen along two edges of the cell. Those under 15% of the largest are left out.

## S2, at +1.7 meV/atom

Harmonic phonons, in a supercell of 68 atoms: the mean frequency is 9.09 THz and the highest 23.07 THz.
This small supercell only interpolates most wave vectors, so imaginary modes in it are weak evidence of instability. They came out at q = (0, 0.5, 0), 1.86i THz (its cell is too large to follow); q = (0, 0.5, 0.5), 1.49i THz (its cell is too large to follow); q = (0, 0, 0.5), 1.48i THz (its cell is too large to follow); q = (0.5, 0, 0.5), 1.30i THz (its cell is too large to follow).
On the mesh, 1.7% of the modes came out below 0.3i THz. Imaginary modes count as real in what follows.
The zero-point energy is 56.6 meV/atom. The vibrational free energy is 18.0 meV/atom at 300 K and -226.5 at 900 K, with entropies of 3.00 and 6.01 k per atom.

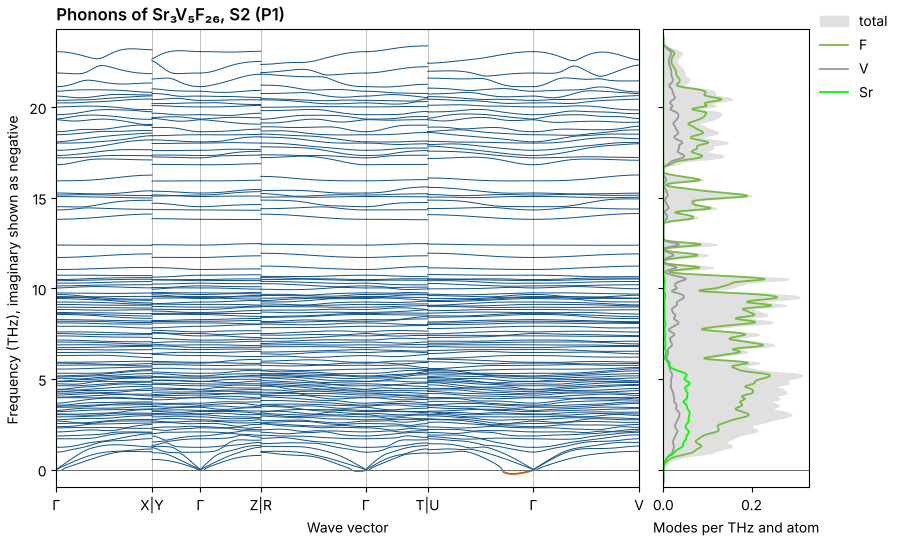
The phonon dispersion of S2, at +1.7 meV/atom, and its density of states by element, from finite displacements in a supercell of 544 atoms in the learned potential, with no splitting of longitudinal and transverse optical modes at Γ. A branch dips to 0.24i THz, but only where it is interpolated: at the wave vectors that the supercell holds, none is imaginary. The search's smaller supercell had given 1.86i THz at q = (0, 0.5, 0), which this one doesn't bear out. The top tenth of the frequency range, which ends near 23.4 THz, is 62% F and 38% V by kinetic energy, and the lowest 15% of the modes are 59% F and 26% Sr.

## S3, at +3.6 meV/atom

Harmonic phonons, in a supercell of 68 atoms: the mean frequency is 9.18 THz and the highest 22.56 THz.
This small supercell only interpolates most wave vectors, so imaginary modes in it are weak evidence of instability. They came out at q = (0, 0.5, 0.5), 1.78i THz (its cell is too large to follow); q = (0, 0, 0.5), 1.62i THz (its cell is too large to follow); q = (0, 0.5, 0), 1.08i THz (its cell is too large to follow); q = (0.5, 0.5, 0), 0.96i THz (its cell is too large to follow).
On the mesh, 1.5% of the modes came out below 0.3i THz. Imaginary modes count as real in what follows.
The zero-point energy is 57.1 meV/atom. The vibrational free energy is 20.3 meV/atom at 300 K and -219.5 at 900 K, with entropies of 2.91 and 5.91 k per atom.

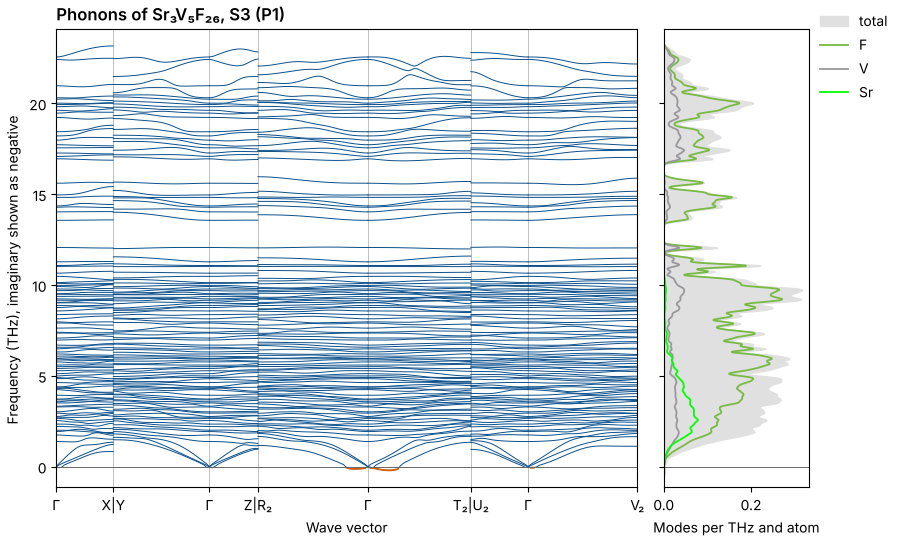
The phonon dispersion of S3, at +3.6 meV/atom, and its density of states by element, from finite displacements in a supercell of 544 atoms in the learned potential, with no splitting of longitudinal and transverse optical modes at Γ. A branch dips to 0.21i THz, but only where it is interpolated: at the wave vectors that the supercell holds, none is imaginary. The search's smaller supercell had given 1.78i THz at q = (0, 0.5, 0.5), which this one doesn't bear out. The top tenth of the frequency range, which ends near 23.2 THz, is 62% F and 37% V by kinetic energy, and the lowest 15% of the modes are 55% F, 30% Sr and 15% V.
